# The orderings of Sc2SnI8 on framework F3

The nominal charges in Sc2SnI8 are Sc +3, Sn +2 and I -1. This lists ways in which its elements can be arranged on one framework, each relaxed, atoms and cell together. These energies come from a learned interatomic potential, not from DFT, and are for static structures at zero pressure.

Framework F3 was taken from state S5. In its cell of 44 atoms, Sc and Sn share sites, which gives 495 arrangements. With the shared sites taken as alike it has space group P-1, and 4 symmetry operations map the cell on itself. Symmetry leaves 135 distinct ones, and all were relaxed.

The mean cell, in Å and degrees: a 9.423, b 11.160, c 16.396, α 82.3, β 87.3, γ 90.4
Its other atoms, in fractional coordinates:
I 0.113 0.545 0.576
I 0.555 0.480 0.193
I 0.705 0.381 0.642
I 0.239 0.669 0.325
I 0.024 0.193 0.517
I 0.929 0.848 0.453
I 0.802 0.725 0.705
I 0.148 0.327 0.258
I 0.865 0.284 0.076
I 0.993 0.416 0.820
I 0.950 0.636 0.137
I 0.079 0.762 0.883
I 0.271 0.443 0.011
I 0.672 0.607 0.948
I 0.838 0.507 0.389
I 0.385 0.569 0.767
I 0.613 0.039 0.578
I 0.060 0.975 0.198
I 0.207 0.876 0.639
I 0.739 0.166 0.324
I 0.516 0.696 0.518
I 0.424 0.350 0.452
I 0.299 0.226 0.704
I 0.644 0.826 0.257
I 0.365 0.784 0.079
I 0.494 0.912 0.824
I 0.453 0.129 0.141
I 0.577 0.263 0.886
I 0.772 0.941 0.012
I 0.173 0.106 0.946
I 0.339 0.002 0.389
I 0.888 0.064 0.768
The shared sites:
1 0.415 0.464 0.597
2 0.851 0.402 0.225
3 0.732 0.280 0.468
4 0.158 0.208 0.111
5 0.093 0.644 0.739
6 0.279 0.330 0.868
7 0.915 0.967 0.597
8 0.351 0.901 0.226
9 0.230 0.780 0.469
10 0.658 0.709 0.111
11 0.591 0.145 0.741
12 0.778 0.830 0.869

Each line gives the elements on the shared sites in that order, the space group before relaxing if it isn't P1, the number of arrangements that symmetry makes the same as this one, the relaxed volume in Å³/atom, and the energy in meV per atom above the lowest state of Sc2SnI8 that the search found. These are the 100 lowest of the 135, in no order.

Sc Sc Sc Sc Sc Sc Sn Sc Sc Sn Sn Sn, ×4, 38.67, +27.2
Sc Sc Sc Sc Sn Sn Sc Sc Sn Sc Sc Sn, ×4, 38.67, +14.0
Sc Sc Sc Sc Sn Sc Sn Sc Sn Sc Sn Sc, ×4, 38.51, +10.3
Sc Sn Sc Sn Sn Sc Sc Sc Sn Sc Sc Sc, ×4, 39.01, +35.8
Sc Sc Sc Sc Sn Sc Sc Sc Sc Sn Sn Sn, ×4, 38.49, +23.7
Sc Sn Sc Sc Sn Sc Sc Sc Sn Sc Sn Sc, ×4, 38.80, +17.5
Sc Sc Sc Sn Sn Sc Sn Sc Sn Sc Sc Sc, ×4, 38.79, +21.2
Sc Sn Sc Sc Sc Sc Sn Sc Sn Sc Sn Sc, ×4, 38.74, +18.9
Sc Sn Sc Sc Sn Sc Sc Sc Sn Sn Sc Sc, ×4, 39.09, +36.5
Sc Sc Sc Sn Sn Sc Sc Sc Sc Sc Sn Sn, ×4, 38.68, +17.2
Sc Sc Sc Sn Sc Sc Sc Sc Sn Sn Sn Sc, ×4, 38.87, +35.5
Sc Sc Sn Sc Sc Sc Sc Sn Sc Sc Sn Sn, ×4, 38.91, +21.9
Sn Sc Sc Sc Sc Sc Sc Sn Sc Sn Sn Sc, P-1, ×2, 38.94, +30.9
Sc Sc Sc Sc Sn Sc Sn Sc Sn Sn Sc Sc, ×4, 38.76, +23.8
Sn Sc Sc Sc Sn Sc Sn Sc Sc Sc Sn Sc, P-1, ×1, 38.42, +1.5
Sc Sc Sn Sc Sc Sc Sn Sc Sn Sc Sn Sc, ×4, 38.58, +13.4
Sc Sc Sn Sc Sc Sn Sc Sc Sn Sc Sc Sn, P-1, ×1, 38.68, +11.5
Sc Sc Sn Sc Sc Sc Sc Sc Sc Sn Sn Sn, ×4, 38.78, +27.2
Sc Sc Sn Sc Sn Sc Sc Sc Sn Sc Sn Sc, ×2, 38.63, +13.0
Sc Sn Sn Sc Sc Sc Sc Sc Sn Sc Sn Sc, ×4, 38.90, +26.3
Sn Sn Sc Sc Sn Sc Sc Sc Sc Sc Sn Sc, ×4, 38.63, +14.4
Sc Sn Sc Sc Sn Sc Sc Sn Sn Sc Sc Sc, ×4, 38.96, +37.3
Sn Sc Sc Sn Sc Sc Sc Sc Sc Sn Sn Sc, ×4, 38.83, +29.9
Sc Sn Sn Sc Sn Sc Sc Sc Sc Sc Sc Sn, ×4, 38.70, +29.6
Sn Sn Sc Sc Sn Sc Sc Sc Sc Sn Sc Sc, P-1, ×2, 38.95, +31.7
Sc Sn Sc Sc Sc Sc Sc Sn Sc Sc Sn Sn, ×4, 38.88, +36.2
Sc Sc Sc Sc Sn Sc Sc Sn Sc Sc Sn Sn, ×4, 38.60, +20.5
Sc Sc Sn Sc Sn Sc Sc Sc Sn Sn Sc Sc, ×4, 38.85, +22.9
Sc Sn Sn Sc Sc Sc Sc Sc Sn Sc Sc Sn, ×4, 38.83, +27.7
Sc Sc Sn Sc Sn Sc Sc Sc Sn Sc Sc Sn, ×4, 38.68, +15.3
Sn Sc Sc Sc Sn Sc Sc Sc Sn Sn Sc Sc, ×4, 38.81, +21.8
Sc Sc Sc Sc Sc Sc Sn Sn Sc Sn Sn Sc, ×4, 38.81, +33.8
Sc Sc Sc Sc Sn Sc Sc Sn Sc Sn Sn Sc, ×4, 38.68, +31.9
Sc Sc Sc Sc Sc Sc Sc Sn Sn Sc Sn Sn, ×4, 38.71, +30.0
Sn Sc Sc Sc Sc Sc Sc Sc Sc Sn Sn Sn, ×4, 38.76, +23.2
Sc Sc Sc Sc Sc Sn Sc Sn Sc Sc Sn Sn, ×4, 38.72, +22.3
Sn Sc Sc Sc Sn Sc Sc Sc Sn Sc Sn Sc, ×4, 38.60, +10.9
Sn Sc Sc Sn Sn Sc Sc Sc Sn Sc Sc Sc, ×4, 38.77, +23.8
Sn Sn Sc Sc Sc Sc Sc Sc Sn Sc Sn Sc, ×4, 38.84, +19.8
Sc Sc Sc Sn Sc Sc Sn Sc Sc Sn Sn Sc, ×4, 38.82, +29.9
Sc Sn Sc Sc Sc Sn Sc Sc Sn Sc Sn Sc, ×4, 38.83, +24.4
Sc Sc Sc Sn Sc Sc Sc Sc Sn Sc Sn Sn, ×4, 38.86, +24.1
Sc Sn Sc Sc Sn Sc Sc Sc Sn Sc Sc Sn, ×4, 38.88, +21.7
Sc Sc Sc Sn Sn Sc Sc Sc Sc Sn Sn Sc, ×2, 38.66, +26.7
Sn Sc Sn Sc Sn Sc Sc Sc Sc Sc Sc Sn, P-1, ×2, 38.48, +12.3
Sc Sc Sc Sc Sn Sc Sn Sc Sn Sc Sc Sn, P-1, ×2, 38.67, +17.7
Sc Sc Sc Sc Sc Sn Sc Sc Sc Sn Sn Sn, ×4, 38.79, +25.7
Sn Sc Sn Sc Sc Sc Sc Sc Sn Sc Sn Sc, ×4, 38.65, +14.0
Sc Sc Sc Sc Sc Sc Sc Sc Sn Sn Sn Sn, ×4, 38.70, +30.0
Sc Sc Sc Sc Sn Sn Sc Sc Sn Sn Sc Sc, ×4, 38.93, +21.8
Sn Sc Sc Sc Sn Sc Sc Sc Sc Sn Sc Sn, ×4, 38.65, +22.6
Sc Sc Sn Sc Sc Sc Sc Sc Sn Sn Sc Sn, ×4, 38.74, +28.9
Sn Sc Sc Sn Sc Sc Sc Sc Sn Sc Sn Sc, ×4, 38.75, +21.6
Sn Sn Sc Sc Sn Sc Sc Sc Sn Sc Sc Sc, ×4, 38.91, +20.4
Sc Sn Sc Sc Sn Sc Sc Sn Sc Sc Sn Sc, ×2, 38.78, +29.2
Sc Sc Sn Sn Sc Sc Sc Sc Sn Sc Sc Sn, ×4, 38.89, +22.5
Sc Sc Sc Sc Sn Sc Sc Sn Sn Sc Sc Sn, ×4, 38.75, +27.7
Sc Sc Sn Sc Sc Sc Sc Sc Sn Sc Sn Sn, ×4, 38.70, +15.5
Sn Sc Sc Sc Sn Sc Sc Sc Sc Sc Sn Sn, ×4, 38.50, +7.0
Sc Sc Sc Sc Sn Sc Sn Sn Sc Sn Sc Sc, P-1, ×2, 38.74, +36.3
Sn Sc Sc Sc Sc Sc Sc Sc Sn Sn Sn Sc, ×4, 38.84, +18.8
Sc Sc Sc Sc Sn Sn Sc Sc Sc Sc Sn Sn, ×2, 38.36, +9.7
Sc Sc Sc Sc Sc Sn Sc Sc Sn Sn Sn Sc, ×4, 38.81, +23.3
Sc Sc Sc Sc Sn Sc Sc Sc Sn Sn Sc Sn, ×4, 38.73, +27.2
Sc Sn Sc Sc Sc Sn Sc Sc Sc Sc Sn Sn, ×4, 38.76, +23.9
Sc Sc Sc Sn Sn Sc Sc Sc Sn Sc Sc Sn, ×4, 38.87, +21.4
Sc Sn Sc Sc Sn Sc Sc Sc Sc Sn Sn Sc, ×4, 38.77, +32.4
Sc Sn Sc Sc Sc Sc Sc Sc Sn Sc Sn Sn, ×4, 38.85, +24.8
Sc Sn Sc Sc Sc Sc Sn Sc Sc Sn Sn Sc, P-1, ×2, 38.83, +36.8
Sc Sc Sc Sc Sn Sn Sc Sc Sc Sn Sc Sn, ×4, 38.77, +26.0
Sc Sc Sn Sc Sc Sc Sc Sn Sn Sc Sc Sn, ×4, 38.83, +27.6
Sc Sc Sc Sc Sc Sc Sn Sc Sn Sc Sn Sn, ×4, 38.60, +15.9
Sc Sc Sc Sc Sn Sc Sn Sc Sc Sn Sn Sc, ×4, 38.58, +15.6
Sn Sc Sn Sc Sc Sc Sc Sc Sc Sc Sn Sn, ×4, 38.67, +16.2
Sc Sc Sc Sc Sn Sc Sc Sc Sn Sc Sn Sn, ×4, 38.57, +13.8
Sc Sc Sc Sn Sn Sc Sc Sc Sn Sn Sc Sc, ×4, 38.96, +33.2
Sc Sn Sc Sc Sn Sc Sc Sc Sc Sc Sn Sn, ×4, 38.60, +20.2
Sc Sc Sc Sc Sn Sc Sc Sc Sn Sn Sn Sc, ×4, 38.70, +17.9
Sc Sn Sc Sn Sn Sc Sc Sc Sc Sc Sc Sn, ×4, 38.90, +36.9
Sc Sc Sc Sc Sn Sc Sn Sc Sc Sc Sn Sn, ×4, 38.47, +13.5
Sc Sc Sc Sc Sc Sc Sn Sc Sn Sn Sn Sc, ×4, 38.65, +20.9
Sc Sc Sc Sc Sc Sn Sc Sc Sn Sc Sn Sn, ×4, 38.62, +15.3
Sc Sc Sc Sc Sn Sc Sn Sc Sc Sn Sc Sn, ×4, 38.66, +26.9
Sn Sc Sc Sc Sn Sc Sc Sn Sc Sc Sn Sc, ×4, 38.65, +14.4
Sc Sc Sn Sc Sc Sc Sc Sn Sn Sc Sn Sc, ×4, 38.91, +26.1
Sc Sc Sc Sn Sc Sc Sn Sc Sn Sc Sn Sc, ×4, 38.72, +18.1
Sc Sn Sc Sc Sn Sc Sn Sc Sn Sc Sc Sc, ×4, 38.88, +19.8
Sc Sc Sc Sn Sn Sc Sc Sc Sn Sc Sn Sc, ×4, 38.70, +17.7
Sc Sc Sc Sn Sc Sc Sc Sn Sc Sc Sn Sn, ×4, 39.05, +38.2
Sc Sn Sc Sc Sn Sc Sc Sn Sc Sc Sc Sn, ×4, 38.87, +36.0
Sc Sn Sn Sc Sc Sc Sc Sc Sc Sc Sn Sn, ×4, 38.80, +27.7
Sc Sc Sn Sn Sc Sc Sc Sc Sn Sn Sc Sc, ×2, 38.98, +37.2
Sn Sn Sc Sc Sc Sc Sc Sc Sc Sn Sn Sc, ×4, 38.91, +34.0
Sc Sc Sn Sc Sn Sc Sc Sc Sc Sc Sn Sn, ×4, 38.57, +13.6
Sn Sc Sc Sc Sc Sc Sc Sc Sn Sc Sn Sn, P-1, ×2, 38.71, +13.4
Sn Sc Sc Sc Sn Sc Sc Sc Sc Sn Sn Sc, ×4, 38.67, +11.7
Sc Sc Sn Sc Sc Sc Sc Sc Sn Sn Sn Sc, ×4, 38.84, +22.8
Sc Sc Sn Sc Sc Sc Sn Sc Sc Sc Sn Sn, P-1, ×2, 38.75, +18.3
Sc Sc Sn Sc Sn Sc Sc Sc Sc Sn Sc Sn, ×4, 38.67, +29.4
Sc Sc Sc Sc Sn Sc Sc Sn Sn Sc Sn Sc, ×4, 38.72, +22.3

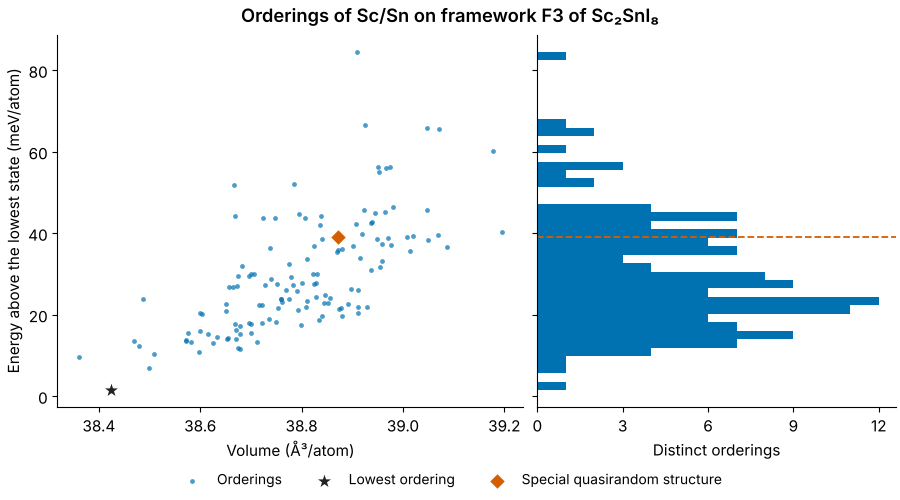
The 135 distinct orderings of Sc/Sn in the 44-atom cell of framework F3 lie from +1.5 to +84.6 meV/atom once relaxed. The special quasirandom structure lies at +39.1. The mean over all arrangements is +29.5.
